# Raman spectra of a single crystal: K3CrB2O6, polymorph S2

The nominal charges in K3CrB2O6 are K +1, Cr +3, B +3 and O -2.

The modes are from r²SCAN+rVV10 with a Hubbard U of 3.67 eV on Cr, and the response to a field from HSE06, in our DFT code. The log of the vibrations tells of the spins and the U.

A single crystal shows a mode's Raman tensor entry by entry. With the laser polarised along i and the analyser along j, a line's area goes as the square of the entry ij, summed over a degenerate mode's partners, times (ν₀ − ν)⁴ (n + 1)/ν, as in a powder. So turning the crystal sorts the lines by symmetry. The tensors are those calculated for the Raman spectrum, in the Cartesian axes of the relaxed cell, and are printed in its log.

The largest area is that of the mode at 693 cm⁻¹ (A′) in the geometry yy, where the squared entry is 3.0308 Å⁴/amu. With that as 100, at 532 nm and 300 K, the areas are:

| cm⁻¹ | Symmetry | xx | yy | zz | yz | xz | xy |
| --- | --- | --- | --- | --- | --- | --- | --- |
| 60.3 | A′ | 0.8 | 30.7 | 15.1 | 0.0 | 0.0 | 0.0 |
| 69.0 | A″ | 0.0 | 0.0 | 0.0 | 0.2 | 0.0 | 3.5 |
| 85.2 | A′ | 6.2 | 10.8 | 2.1 | 0.0 | 0.3 | 0.0 |
| 97.8 | A″ | 0.0 | 0.0 | 0.0 | 0.7 | 0.0 | 0.0 |
| 104.6 | A″ | 0.0 | 0.0 | 0.0 | 0.5 | 0.0 | 2.3 |
| 105.1 | A′ | 0.6 | 1.8 | 11.0 | 0.0 | 0.1 | 0.0 |
| 111.0 | A″ | 0.0 | 0.0 | 0.0 | 2.8 | 0.0 | 0.7 |
| 128.8 | A″ | 0.0 | 0.0 | 0.0 | 0.0 | 0.0 | 0.8 |
| 135.1 | A′ | 2.9 | 2.3 | 0.1 | 0.0 | 0.6 | 0.0 |
| 144.0 | A″ | 0.0 | 0.0 | 0.0 | 1.2 | 0.0 | 0.7 |
| 145.2 | A′ | 2.2 | 25.6 | 10.8 | 0.0 | 0.5 | 0.0 |
| 147.2 | A″ | 0.0 | 0.0 | 0.0 | 0.9 | 0.0 | 0.1 |
| 153.7 | A′ | 0.0 | 38.3 | 1.5 | 0.0 | 6.2 | 0.0 |
| 155.9 | A″ | 0.0 | 0.0 | 0.0 | 0.0 | 0.0 | 0.1 |
| 159.4 | A′ | 1.3 | 0.1 | 0.2 | 0.0 | 0.7 | 0.0 |
| 170.3 | A″ | 0.0 | 0.0 | 0.0 | 0.1 | 0.0 | 0.0 |
| 178.4 | A′ | 0.0 | 2.6 | 0.7 | 0.0 | 0.1 | 0.0 |
| 183.5 | A″ | 0.0 | 0.0 | 0.0 | 3.8 | 0.0 | 0.3 |
| 187.4 | A′ | 3.2 | 0.8 | 5.2 | 0.0 | 0.4 | 0.0 |
| 192.3 | A″ | 0.0 | 0.0 | 0.0 | 1.7 | 0.0 | 1.0 |
| 199.4 | A′ | 0.3 | 1.1 | 0.3 | 0.0 | 1.3 | 0.0 |
| 206.9 | A″ | 0.0 | 0.0 | 0.0 | 0.0 | 0.0 | 0.1 |
| 207.3 | A′ | 0.3 | 1.4 | 0.3 | 0.0 | 0.7 | 0.0 |
| 213.2 | A′ | 0.4 | 1.7 | 0.0 | 0.0 | 0.5 | 0.0 |
| 223.9 | A″ | 0.0 | 0.0 | 0.0 | 0.0 | 0.0 | 0.8 |
| 245.5 | A′ | 0.3 | 0.0 | 0.1 | 0.0 | 11.5 | 0.0 |
| 250.4 | A″ | 0.0 | 0.0 | 0.0 | 3.1 | 0.0 | 0.3 |
| 255.0 | A′ | 15.7 | 34.4 | 31.2 | 0.0 | 1.2 | 0.0 |
| 269.5 | A″ | 0.0 | 0.0 | 0.0 | 0.0 | 0.0 | 1.3 |
| 281.6 | A″ | 0.0 | 0.0 | 0.0 | 3.8 | 0.0 | 1.2 |
| 282.8 | A′ | 10.3 | 35.1 | 7.8 | 0.0 | 0.6 | 0.0 |
| 292.0 | A″ | 0.0 | 0.0 | 0.0 | 4.9 | 0.0 | 0.3 |
| 314.9 | A″ | 0.0 | 0.0 | 0.0 | 8.0 | 0.0 | 6.3 |
| 319.2 | A′ | 0.3 | 19.0 | 1.3 | 0.0 | 1.7 | 0.0 |
| 323.9 | A′ | 0.0 | 0.3 | 0.1 | 0.0 | 1.2 | 0.0 |
| 342.0 | A″ | 0.0 | 0.0 | 0.0 | 1.2 | 0.0 | 10.6 |
| 347.3 | A′ | 0.3 | 6.6 | 17.0 | 0.0 | 0.5 | 0.0 |
| 357.0 | A′ | 5.4 | 36.4 | 8.6 | 0.0 | 0.0 | 0.0 |
| 374.9 | A′ | 2.9 | 3.4 | 0.0 | 0.0 | 1.8 | 0.0 |
| 392.8 | A″ | 0.0 | 0.0 | 0.0 | 0.8 | 0.0 | 0.2 |
| 403.7 | A″ | 0.0 | 0.0 | 0.0 | 0.1 | 0.0 | 0.0 |
| 417.3 | A′ | 6.2 | 55.6 | 53.2 | 0.0 | 0.2 | 0.0 |
| 424.4 | A″ | 0.0 | 0.0 | 0.0 | 0.0 | 0.0 | 0.0 |
| 433.8 | A′ | 0.0 | 2.1 | 0.6 | 0.0 | 0.9 | 0.0 |
| 440.5 | A″ | 0.0 | 0.0 | 0.0 | 22.8 | 0.0 | 0.5 |
| 558.9 | A′ | 0.1 | 1.0 | 0.1 | 0.0 | 0.1 | 0.0 |
| 561.4 | A″ | 0.0 | 0.0 | 0.0 | 7.0 | 0.0 | 0.3 |
| 563.3 | A′ | 0.1 | 1.3 | 6.4 | 0.0 | 0.0 | 0.0 |
| 565.2 | A″ | 0.0 | 0.0 | 0.0 | 0.2 | 0.0 | 10.6 |
| 657.8 | A″ | 0.0 | 0.0 | 0.0 | 0.0 | 0.0 | 0.3 |
| 669.7 | A′ | 0.5 | 3.4 | 0.0 | 0.0 | 1.8 | 0.0 |
| 674.0 | A″ | 0.0 | 0.0 | 0.0 | 0.1 | 0.0 | 0.0 |
| 693.1 | A′ | 22.1 | 100.0 | 43.8 | 0.0 | 0.0 | 0.0 |
| 726.6 | A′ | 0.1 | 0.8 | 0.6 | 0.0 | 0.1 | 0.0 |
| 740.6 | A′ | 1.0 | 1.1 | 3.5 | 0.0 | 0.0 | 0.0 |
| 756.3 | A″ | 0.0 | 0.0 | 0.0 | 0.2 | 0.0 | 0.3 |
| 766.8 | A″ | 0.0 | 0.0 | 0.0 | 2.1 | 0.0 | 0.1 |
| 916.3 | A″ | 0.0 | 0.0 | 0.0 | 1.1 | 0.0 | 0.2 |
| 919.3 | A′ | 38.7 | 5.1 | 30.3 | 0.0 | 0.0 | 0.0 |
| 923.3 | A′ | 0.3 | 1.1 | 0.7 | 0.0 | 1.0 | 0.0 |
| 923.4 | A″ | 0.0 | 0.0 | 0.0 | 0.4 | 0.0 | 0.0 |
| 1164.2 | A″ | 0.0 | 0.0 | 0.0 | 3.8 | 0.0 | 8.7 |
| 1168.9 | A′ | 3.8 | 0.9 | 10.6 | 0.0 | 4.5 | 0.0 |
| 1181.1 | A″ | 0.0 | 0.0 | 0.0 | 4.7 | 0.0 | 11.6 |
| 1185.8 | A′ | 2.4 | 0.5 | 1.5 | 0.0 | 0.6 | 0.0 |
| 1310.9 | A′ | 0.4 | 3.2 | 9.3 | 0.0 | 18.9 | 0.0 |
| 1311.8 | A′ | 1.0 | 0.1 | 8.7 | 0.0 | 2.0 | 0.0 |
| 1315.0 | A″ | 0.0 | 0.0 | 0.0 | 7.6 | 0.0 | 0.0 |
| 1411.1 | A″ | 0.0 | 0.0 | 0.0 | 0.3 | 0.0 | 1.4 |

The polar modes' values are for transverse waves, and a geometry that makes a longitudinal or an oblique wave would shift them.

The Raman tensors are static ones, which hold for a laser well below the crystal's electronic transitions. The laser's 2.33 eV is 1.99 eV below the smallest calculated gap. A band gap doesn't give the energies of any transitions within the d shell of Cr, which can lie below it. One near the laser's energy could change the lines' strengths.

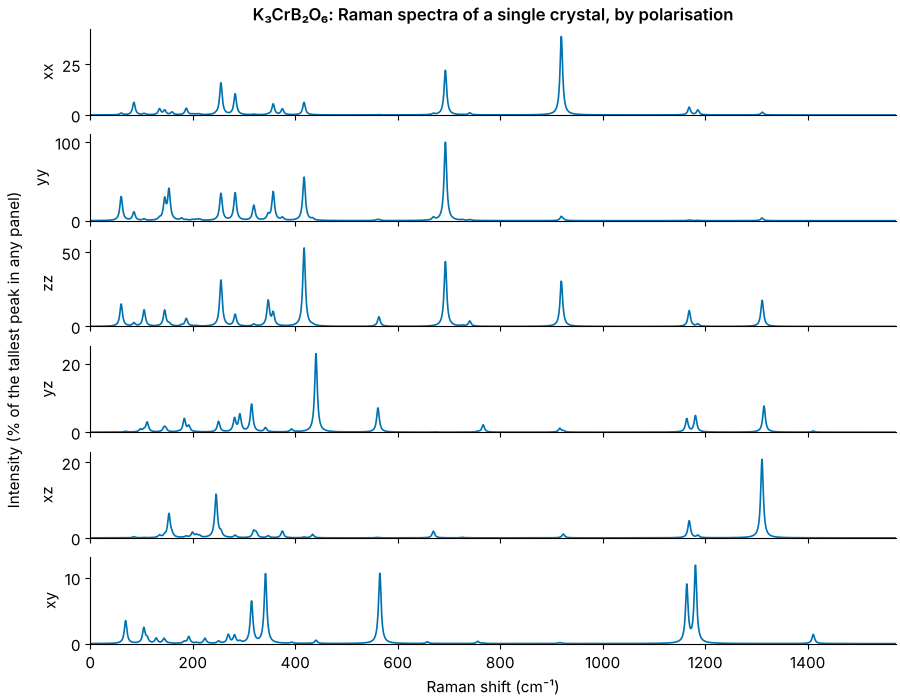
The Raman spectra of a single crystal of polymorph S2 of K3CrB2O6 at 532 nm and 300 K, with resonance left out. Each panel's two letters are the Cartesian axes along which the incoming and the scattered light are polarised, and each has its own scale. Lines are drawn 6 cm⁻¹ wide.
